# Photoelasticity: FrMnCl3, polymorph S46

The nominal charges in FrMnCl3 are Fr +1, Mn +2 and Cl -1.

The modes are from r²SCAN+rVV10 with a Hubbard U of 2.74 eV on Mn, and the response to a field from HSE06, in our DFT code. The log of the vibrations tells of the spins and the U.

A strain changes the refractive indices. The photoelastic tensor p is the slope of the inverse of ε∞ against the strain.

The relaxed cell was strained in each of the six ways, in both senses, with the atoms held at their fractional places. The stress in GPa, positive in tension, and the forces in eV/Å are from r²SCAN+rVV10 with a Hubbard U of 2.74 eV on Mn on a mesh of 5×5×5 k-points. ε∞ is from HSE06 on a mesh of 3×3×3. Shears are engineering strains, and tensors are listed as xx, yy, zz, yz, xz and xy. Our DFT code returned:

```
strain xx +1%
stress 0.5842 0.2213 0.2001 0.0000 0.0000 0.0000
ε∞ 2.862182 2.862734 3.023272 0.000000 0.000000 0.000000
Cl1 -0.08066 -0.02507 0.00000
Cl2 0.08066 -0.02507 0.00000
Cl3 -0.08066 0.02507 0.00000
Cl4 0.08066 0.02507 0.00000
Cl5 0.00000 0.03155 0.00000
Cl6 0.00000 -0.03155 0.00000
Mn1 0.00000 0.00000 0.00000
Mn2 0.00000 0.00000 0.00000
Fr1 0.00000 0.00798 0.00000
Fr2 0.00000 -0.00798 0.00000

strain xx -1%
stress -0.6323 -0.2325 -0.2124 0.0000 0.0000 0.0000
ε∞ 2.898632 2.897662 3.063783 0.000000 0.000000 0.000000
Cl1 0.08445 0.02684 0.00000
Cl2 -0.08445 0.02684 0.00000
Cl3 0.08445 -0.02684 0.00000
Cl4 -0.08445 -0.02684 0.00000
Cl5 0.00000 -0.03139 0.00000
Cl6 0.00000 0.03139 0.00000
Mn1 0.00000 0.00000 0.00000
Mn2 0.00000 0.00000 0.00000
Fr1 0.00000 -0.00855 0.00000
Fr2 0.00000 0.00855 0.00000

strain yy +1%
stress 0.2191 0.5864 0.2001 0.0000 0.0000 0.0000
ε∞ 2.862827 2.862088 3.023271 0.000000 0.000000 0.000000
Cl1 -0.03276 -0.04062 0.00000
Cl2 0.03276 -0.04062 0.00000
Cl3 -0.03276 0.04062 0.00000
Cl4 0.03276 0.04062 0.00000
Cl5 0.00000 0.09898 0.00000
Cl6 0.00000 -0.09898 0.00000
Mn1 0.00000 0.00000 0.00000
Mn2 0.00000 0.00000 0.00000
Fr1 0.00000 -0.00775 0.00000
Fr2 0.00000 0.00775 0.00000

strain yy -1%
stress -0.2351 -0.6296 -0.2124 0.0000 0.0000 0.0000
ε∞ 2.897760 2.898536 3.063784 0.000000 0.000000 0.000000
Cl1 0.03355 0.04108 0.00000
Cl2 -0.03355 0.04108 0.00000
Cl3 0.03355 -0.04108 0.00000
Cl4 -0.03355 -0.04108 0.00000
Cl5 0.00000 -0.10530 0.00000
Cl6 0.00000 0.10530 0.00000
Mn1 0.00000 0.00000 0.00000
Mn2 0.00000 0.00000 0.00000
Fr1 0.00000 0.00881 0.00000
Fr2 0.00000 -0.00881 0.00000

strain zz +1%
stress 0.1982 0.1982 0.6249 0.0000 0.0000 0.0000
ε∞ 2.861439 2.861439 3.024072 0.000000 0.000000 0.000000
Cl1 -0.04174 -0.02410 0.00000
Cl2 0.04174 -0.02410 0.00000
Cl3 -0.04174 0.02410 0.00000
Cl4 0.04174 0.02410 0.00000
Cl5 0.00000 0.04820 0.00000
Cl6 0.00000 -0.04820 0.00000
Mn1 0.00000 0.00000 0.00000
Mn2 0.00000 0.00000 0.00000
Fr1 0.00000 0.00000 0.00000
Fr2 0.00000 0.00000 0.00000

strain zz -1%
stress -0.2145 -0.2145 -0.6584 0.0000 0.0000 0.0000
ε∞ 2.899225 2.899225 3.063138 0.000000 0.000000 0.000000
Cl1 0.04343 0.02507 0.00000
Cl2 -0.04343 0.02507 0.00000
Cl3 0.04343 -0.02507 0.00000
Cl4 -0.04343 -0.02507 0.00000
Cl5 0.00000 -0.05015 0.00000
Cl6 0.00000 0.05015 0.00000
Mn1 0.00000 0.00000 0.00000
Mn2 0.00000 0.00000 0.00000
Fr1 0.00000 0.00000 0.00000
Fr2 0.00000 0.00000 0.00000

strain yz +2%
stress -0.0082 -0.0159 -0.0204 0.3053 0.0000 0.0000
ε∞ 2.880220 2.879777 3.043194 -0.001656 0.000000 0.000000
Cl1 0.00161 0.00147 -0.03241
Cl2 -0.00161 0.00147 -0.03241
Cl3 0.00161 -0.00147 0.03241
Cl4 -0.00161 -0.00147 0.03241
Cl5 0.00000 -0.00523 0.06483
Cl6 0.00000 0.00523 -0.06483
Mn1 0.00000 0.00000 0.00000
Mn2 0.00000 0.00000 0.00000
Fr1 0.00000 0.00074 -0.00006
Fr2 0.00000 -0.00074 0.00006

strain yz -2%
stress -0.0082 -0.0159 -0.0204 -0.3053 0.0000 0.0000
ε∞ 2.880220 2.879777 3.043194 0.001656 0.000000 0.000000
Cl1 0.00161 0.00147 0.03241
Cl2 -0.00161 0.00147 0.03241
Cl3 0.00161 -0.00147 -0.03241
Cl4 -0.00161 -0.00147 -0.03241
Cl5 0.00000 -0.00523 -0.06483
Cl6 0.00000 0.00523 0.06483
Mn1 0.00000 0.00000 0.00000
Mn2 0.00000 0.00000 0.00000
Fr1 0.00000 0.00074 0.00006
Fr2 0.00000 -0.00074 -0.00006

strain xz +2%
stress -0.0159 -0.0082 -0.0204 0.0000 0.3053 0.0000
ε∞ 2.879820 2.880119 3.043123 0.000000 -0.001661 0.000000
Cl1 0.00387 0.00169 -0.05614
Cl2 -0.00387 0.00169 0.05614
Cl3 0.00387 -0.00169 -0.05614
Cl4 -0.00387 -0.00169 0.05614
Cl5 0.00000 -0.00110 0.00000
Cl6 0.00000 0.00110 0.00000
Mn1 0.00000 0.00000 0.00000
Mn2 0.00000 0.00000 0.00000
Fr1 0.00000 -0.00074 0.00000
Fr2 0.00000 0.00074 0.00000

strain xz -2%
stress -0.0159 -0.0082 -0.0204 0.0000 -0.3053 0.0000
ε∞ 2.879820 2.880119 3.043123 0.000000 0.001661 0.000000
Cl1 0.00387 0.00169 0.05614
Cl2 -0.00387 0.00169 -0.05614
Cl3 0.00387 -0.00169 0.05614
Cl4 -0.00387 -0.00169 -0.05614
Cl5 0.00000 -0.00110 0.00000
Cl6 0.00000 0.00110 0.00000
Mn1 0.00000 0.00000 0.00000
Mn2 0.00000 0.00000 0.00000
Fr1 0.00000 -0.00074 0.00000
Fr2 0.00000 0.00074 0.00000

strain xy +2%
stress -0.0098 -0.0194 -0.0046 0.0000 0.0000 0.3809
ε∞ 2.880125 2.880506 3.043520 0.000000 0.000000 -0.000757
Cl1 -0.04058 -0.04807 0.00000
Cl2 -0.04371 0.05070 0.00000
Cl3 0.04371 -0.05070 0.00000
Cl4 0.04058 0.04807 0.00000
Cl5 0.04342 -0.00093 0.00000
Cl6 -0.04342 0.00093 0.00000
Mn1 0.00000 0.00000 0.00000
Mn2 0.00000 0.00000 0.00000
Fr1 0.01655 -0.00050 0.00000
Fr2 -0.01655 0.00050 0.00000

strain xy -2%
stress -0.0098 -0.0194 -0.0046 0.0000 0.0000 -0.3809
ε∞ 2.880125 2.880506 3.043520 0.000000 0.000000 0.000757
Cl1 0.04371 0.05070 0.00000
Cl2 0.04058 -0.04807 0.00000
Cl3 -0.04058 0.04807 0.00000
Cl4 -0.04371 -0.05070 0.00000
Cl5 -0.04342 -0.00093 0.00000
Cl6 0.04342 0.00093 0.00000
Mn1 0.00000 0.00000 0.00000
Mn2 0.00000 0.00000 0.00000
Fr1 -0.01655 -0.00050 0.00000
Fr2 0.01655 0.00050 0.00000
```

For the strain xx, ε∞ xx has the slope (2.862182 − 2.898632)/0.02 = -1.8225. The slope of the inverse is −ε∞⁻¹ (slope) ε∞⁻¹. Here and for the indices, ε∞ is the unstrained one of the permittivity's run, from a mesh of 3×3×3, whose xx, yy, zz, yz, xz and xy are 2.8800, 2.8800, 3.0432, 0.0000, 0.0000, 0.0000. With the light's pairs xx, yy, zz, yz, xz and xy as rows and the strains as columns, and averaged over the symmetry, p with the atoms held is:

```
0.220  0.211  0.228  0.000  0.000  0.000
0.211  0.220  0.228  0.000  0.000  0.000
0.219  0.219  0.211  0.000  0.000  0.000
0.000  0.000  0.000  0.009  0.000  0.000
0.000  0.000  0.000  0.000  0.009  0.000
0.000  0.000  0.000  0.000  0.000  0.005
```

The strain's forces shift the atoms by the inverse of the force constants times those forces, and the Raman tensors turn the shifts into a further change of ε∞, 4π/V times their product. That adds:

```
0.086  0.048  0.049  0.000  0.000  0.000
0.048  0.086  0.049  0.000  0.000  0.000
0.011  0.011  0.008  0.000  0.000  0.000
0.000  0.000  0.000  0.019  0.000  0.000
0.000  0.000  0.000  0.000  0.019  0.000
0.000  0.000  0.000  0.000  0.000  0.019
```

So the whole tensor is:

```
0.306  0.258  0.277  0.000  0.000  0.000
0.258  0.306  0.277  0.000  0.000  0.000
0.230  0.230  0.219  0.000  0.000  0.000
0.000  0.000  0.000  0.028  0.000  0.000
0.000  0.000  0.000  0.000  0.028  0.000
0.000  0.000  0.000  0.000  0.000  0.024
```

The strain yy was repeated from a mesh of 4×4×4, which returned these values of ε∞ for its two senses:

```
2.864919 2.864058 3.025748 0.000000 0.000000 0.000000
2.900011 2.900921 3.066439 0.000000 0.000000 0.000000
```

Its largest entry is p₂₂ = 0.306. The entries with the atoms held miss the crystal's symmetry by up to 0.0000, the tests of the frequencies move the ions' part by up to 0.0001, and an error of 0% in every Raman tensor, half of the largest change that the finer mesh made in a tensor's square, by up to 0.0004. That repeat moves its column by up to 0.0025. In quadrature, and rounded up, that is ±0.003. The cutoff and the size of the strains weren't tested.

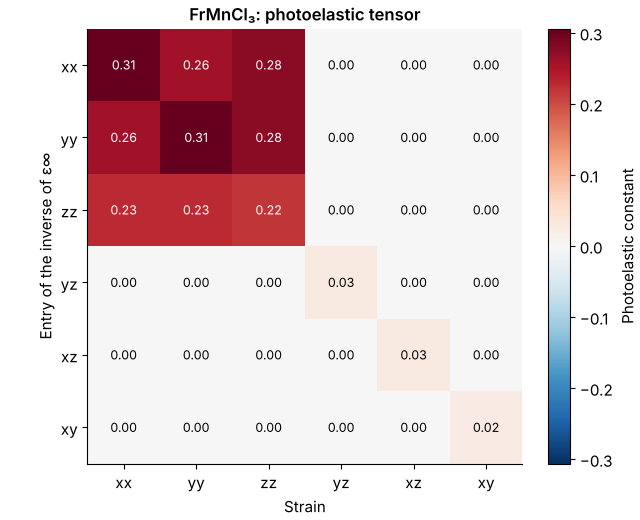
The photoelastic constants of polymorph S46 of FrMnCl3, with the atoms free: the change of each entry of the inverse of ε∞ for each strain.

The same stresses and forces give the elastic constants in GPa, with the atoms free:

```
34.7  12.9   7.4   0.0   0.0   0.0
12.9  34.7   7.4   0.0   0.0   0.0
 7.4   7.4  54.4   0.0   0.0   0.0
 0.0   0.0   0.0   6.3   0.0   0.0
 0.0   0.0   0.0   0.0   6.3   0.0
 0.0   0.0   0.0   0.0   0.0  10.9
```

Their inverse gives the strains for a pressure of 1 GPa as -1.8941, -1.8941, -1.3206, 0.0000, 0.0000, 0.0000%. Through p, ε∞ then changes by 0.11898, 0.11898 and 0.10730 along x, y and z, and over 2n that is 0.03506, 0.03506 and 0.03075 in the index for each GPa.

Sound bends light in proportion to n⁶p²/ρv³. The density ρ is 4434 kg/m³, and the speed v of a compression along each axis, taken as √(C/ρ) with that axis's own constant, is 2799, 2799 and 3504 m/s. With the light's polarisation as rows and the sound's direction as columns, the figures in 10⁻¹⁵ s³/kg are:

```
23.02  16.37   9.61
16.37  23.02   9.61
15.27  15.27   7.08
```

That leaves out the coupling to shear waves along an axis of low symmetry.

The error bars are numerical, and rounded up. They leave out the functional's own error, which is usually the larger, and all effects of temperature.

```
Our DFT code, r²SCAN+rVV10+U with spin, the stress and forces of a strained cell: 10 atoms (P6_3/mmc at rest), 5×5×5 k-points, 500 eV, 8 s (median of 12 runs) on one NVIDIA H100 GPU
Our DFT code, HSE06 with spin, ε∞ of a strained cell: 10 atoms (P6_3/mmc at rest), 3×3×3 k-points, 500 eV, 103 s (median of 12 runs) on one NVIDIA H100 GPU
Our DFT code, HSE06 with spin, ε∞ of a strained cell, from a finer mesh: 10 atoms (P6_3/mmc at rest), 4×4×4 k-points, 500 eV, 4.8 min (median of 2 runs) on one NVIDIA H100 GPU
```
